# The orderings of Hg2Ge3Ru3Pb4F44 on framework F3

The nominal charges in Hg2Ge3Ru3Pb4F44 are Hg +2, Ge +4, Ru +4, Pb +4 and F -1. This lists ways in which its elements can be arranged on one framework, each relaxed, atoms and cell together. These energies come from a learned interatomic potential, not from DFT, and are for static structures at zero pressure.

Framework F3 was taken from state S45. In its cell of 56 atoms, Ge, Ru, Hg and Pb share sites, which gives 277200 arrangements. With the shared sites taken as alike it has space group P1, and 1 symmetry operations map the cell on itself. 735 distinct ones were relaxed. A lattice cluster expansion proposed most of them, by importance sampling, but every energy is the potential's own. In 370 the atoms left the framework as they relaxed.

The mean cell, in Å and degrees: a 5.320, b 10.203, c 15.936, α 94.2, β 93.5, γ 104.6
Its other atoms, in fractional coordinates:
F 0.266 0.305 0.832
F 0.939 0.408 0.246
F 0.961 0.310 0.969
F 0.806 0.690 0.353
F 0.727 0.772 0.206
F 0.890 0.159 0.526
F 0.829 0.190 0.344
F 0.525 0.509 0.228
F 0.138 0.736 0.683
F 0.737 0.985 0.715
F 0.280 0.531 0.057
F 0.729 0.436 0.440
F 0.429 0.570 0.743
F 0.228 0.588 0.528
F 0.194 0.562 0.890
F 0.518 0.434 0.599
F 0.760 0.453 0.088
F 0.343 0.550 0.376
F 0.585 0.178 0.645
F 0.431 0.802 0.838
F 0.198 0.668 0.221
F 0.363 0.251 0.135
F 0.105 0.017 0.834
F 0.065 0.025 0.274
F 0.905 0.489 0.739
F 0.090 0.215 0.674
F 0.778 0.151 0.144
F 0.533 0.972 0.241
F 0.406 0.804 0.375
F 0.407 0.274 0.296
F 0.735 0.215 0.818
F 0.936 0.733 0.837
F 0.519 0.899 0.067
F 0.957 0.963 0.419
F 0.278 0.150 0.968
F 0.547 0.931 0.551
F 0.743 0.033 0.937
F 0.049 0.961 0.590
F 0.045 0.959 0.095
F 0.397 0.104 0.435
F 0.733 0.676 0.522
F 0.692 0.481 0.919
F 0.217 0.321 0.451
F 0.003 0.704 0.012
The shared sites:
1 0.487 0.498 0.486
2 0.997 0.160 0.882
3 0.783 0.963 0.167
4 0.802 0.059 0.621
5 0.172 0.658 0.782
6 0.982 0.517 0.995
7 0.501 0.360 0.722
8 0.138 0.802 0.495
9 0.274 0.923 0.965
10 0.479 0.675 0.291
11 0.621 0.333 0.200
12 0.106 0.141 0.391

Each line gives the elements on the shared sites in that order, the space group before relaxing if it isn't P1, the number of arrangements that symmetry makes the same as this one, the relaxed volume in Å³/atom, and the energy in meV per atom above the lowest state of Hg2Ge3Ru3Pb4F44 that the search found. These are the 100 lowest of the 735, in no order.

Ru Ge Ge Ru Ru Ge Pb Hg Hg Pb Pb Pb, ×1, 14.09, +7.8
Ge Ge Pb Ru Ru Ge Hg Hg Pb Ru Pb Pb, ×1, 14.20, +12.3
Ge Ge Ru Ru Ru Ge Hg Hg Pb Pb Pb Pb, ×1, 13.98, +9.3
Ru Ge Ge Ru Ge Pb Hg Pb Hg Ru Pb Pb, ×1, 14.06, +16.4
Ge Ge Ge Ru Pb Ru Hg Hg Pb Ru Pb Pb, ×1, 13.91, +16.0
Ge Ru Ge Ge Ru Pb Hg Hg Pb Ru Pb Pb, ×1, 14.50, +18.4
Pb Ge Ge Ru Ru Ru Hg Hg Pb Pb Ge Pb, ×1, 14.27, +16.8
Pb Ge Ru Ge Ru Ge Pb Hg Hg Ru Pb Pb, ×1, 14.23, +16.9
Ge Ru Ge Ru Pb Ge Pb Hg Hg Ru Pb Pb, ×1, 14.21, +12.4
Ru Ge Ge Ru Ge Ru Hg Hg Pb Pb Pb Pb, ×1, 13.93, +9.7
Ge Ru Ge Ge Ru Ru Hg Pb Hg Pb Pb Pb, ×1, 14.18, +16.6
Ge Ru Ge Ru Ru Ge Hg Hg Pb Pb Pb Pb, ×1, 14.02, +7.2
Ge Pb Ge Ge Ru Ru Hg Hg Pb Pb Pb Ru, ×1, 14.14, +18.8
Ru Ge Ge Ru Ru Pb Pb Hg Hg Ge Pb Pb, ×1, 14.18, +9.8
Pb Ge Ge Ru Ru Pb Pb Hg Hg Ge Pb Ru, ×1, 13.95, +14.6
Ge Ge Ru Ru Ru Pb Hg Hg Pb Ge Pb Pb, ×1, 14.17, +13.3
Ge Ru Pb Ge Ru Ge Hg Hg Pb Pb Pb Ru, ×1, 14.27, +19.3
Pb Ge Ge Ru Ru Ru Hg Hg Pb Ge Pb Pb, ×1, 13.93, +10.6
Ge Ge Pb Ru Ru Ru Hg Hg Pb Pb Pb Ge, ×1, 13.99, +17.9
Ge Ge Ge Ru Ru Ru Pb Hg Hg Pb Pb Pb, ×1, 13.95, +6.1
Ge Ru Ge Ru Ge Ru Hg Hg Pb Pb Pb Pb, ×1, 13.91, +10.6
Ru Ge Ge Ru Ru Pb Hg Hg Pb Ge Pb Pb, ×1, 14.05, +12.9
Ru Ge Ge Ru Pb Ge Pb Hg Hg Ru Pb Pb, ×1, 14.39, +18.4
Ru Ge Ge Ge Ru Ru Hg Pb Hg Pb Pb Pb, ×1, 14.16, +11.0, left the framework
Pb Ge Ge Ru Ru Pb Pb Hg Hg Ru Pb Ge, ×1, 13.88, +14.1
Ge Ge Ru Ru Ru Pb Pb Hg Hg Ge Pb Pb, ×1, 14.21, +9.6
Pb Ru Ge Ge Ru Ge Hg Hg Pb Ru Pb Pb, ×1, 14.22, +19.2
Ge Ge Ru Ge Ru Pb Hg Pb Hg Pb Pb Ru, ×1, 13.99, +15.4
Pb Ge Ge Ru Ru Ru Pb Hg Hg Ge Pb Pb, ×1, 14.03, +10.6
Pb Ge Pb Ru Ru Ru Hg Hg Pb Ge Pb Ge, ×1, 13.85, +14.6
Ge Ge Ge Ru Ru Ru Hg Hg Pb Pb Pb Pb, ×1, 13.87, +5.1
Ge Pb Ge Ru Ru Ru Hg Hg Pb Pb Pb Ge, ×1, 13.91, +19.4
Ru Pb Ru Ge Ge Ru Hg Hg Pb Pb Ge Pb, ×1, 14.78, +13.9
Ru Ge Ge Ge Ru Pb Hg Hg Pb Ru Pb Pb, ×1, 14.41, +15.5, left the framework
Ge Ru Ge Ru Ru Ge Pb Hg Hg Pb Pb Pb, ×1, 14.17, +9.6
Ru Ru Ge Ge Ge Pb Hg Hg Pb Ru Pb Pb, ×1, 15.13, +16.7, left the framework
Ge Ge Ge Ru Ru Pb Hg Pb Hg Ru Pb Pb, ×1, 14.41, +8.2
Ge Ge Ge Pb Ru Ru Hg Hg Pb Ru Pb Pb, ×1, 14.11, +19.1
Ge Pb Ge Ru Ge Ru Pb Hg Hg Ru Pb Pb, ×1, 14.33, +17.7
Ge Ru Ge Ru Ru Pb Pb Hg Hg Ge Pb Pb, ×1, 14.24, +12.8
Ge Ge Ge Ru Ru Pb Hg Pb Hg Pb Ru Pb, ×1, 14.04, +15.0
Ge Ge Ru Ru Ge Ru Hg Hg Pb Pb Pb Pb, ×1, 13.90, +11.4
Ge Ge Pb Ru Ru Ge Pb Hg Hg Ru Pb Pb, ×1, 14.06, +9.7
Pb Ge Ge Ru Ge Ru Hg Pb Hg Ru Pb Pb, ×1, 14.02, +16.2
Ru Ge Ge Ru Ru Ge Hg Hg Pb Pb Pb Pb, ×1, 14.01, +5.8
Ru Pb Ge Ge Ru Ru Hg Hg Pb Pb Ge Pb, ×1, 14.52, +13.2
Ru Pb Ru Ge Ge Ru Hg Hg Pb Ge Pb Pb, ×1, 14.45, +15.8
Ge Ge Ge Ru Pb Ru Pb Hg Hg Ru Pb Pb, ×1, 14.02, +15.6
Ge Ge Ru Ru Ge Pb Hg Pb Hg Ru Pb Pb, ×1, 13.91, +13.3
Pb Ru Ge Ru Ge Ge Hg Hg Pb Pb Pb Ru, ×1, 14.07, +17.1
Ru Ge Ge Ru Pb Ru Pb Hg Hg Pb Pb Ge, ×1, 14.22, +16.5
Ge Ge Ru Ru Ru Ge Hg Pb Hg Pb Pb Pb, ×1, 13.84, +12.8
Pb Ru Ge Ru Ru Pb Pb Hg Hg Ge Pb Ge, ×1, 13.86, +18.5
Ge Ge Ge Ru Pb Ru Hg Pb Hg Ru Pb Pb, ×1, 13.83, +15.0
Ge Ge Pb Ru Ru Ru Hg Hg Pb Pb Ge Pb, ×1, 14.18, +18.4
Ge Ru Ru Ge Ru Pb Pb Hg Hg Ge Pb Pb, ×1, 14.43, +19.2
Ge Ru Ge Ge Ru Ru Hg Hg Pb Pb Pb Pb, ×1, 13.94, +12.1
Pb Ge Ge Ru Ru Ge Hg Hg Pb Ru Pb Pb, ×1, 14.07, +10.0
Ru Ge Ge Ru Ge Ru Hg Pb Hg Pb Pb Pb, ×1, 13.78, +11.8
Ge Pb Ge Ru Ge Ru Hg Pb Hg Ru Pb Pb, ×1, 13.98, +14.7
Pb Ge Ru Ru Ge Ru Hg Pb Hg Ge Pb Pb, ×1, 14.07, +16.8
Pb Ge Ge Ru Ru Ru Hg Hg Pb Pb Pb Ge, ×1, 13.80, +10.1
Ge Ge Pb Ru Ru Ru Hg Hg Pb Ge Pb Pb, ×1, 14.21, +12.5
Ge Ru Ge Ru Ge Pb Pb Hg Hg Ru Pb Pb, ×1, 14.20, +11.1
Ru Ru Ge Ge Ru Ge Hg Hg Pb Pb Pb Pb, ×1, 14.07, +13.9
Ru Ge Ge Ru Ru Pb Pb Hg Hg Pb Pb Ge, ×1, 14.03, +10.2
Pb Ge Ru Ru Ru Pb Pb Hg Hg Ge Pb Ge, ×1, 13.86, +14.8
Ge Ge Ge Ru Ru Pb Pb Hg Hg Ru Pb Pb, ×1, 14.12, +8.8
Ge Ru Ge Ru Ru Ge Hg Pb Hg Pb Pb Pb, ×1, 13.87, +10.9
Ge Ge Ge Ru Ru Pb Hg Pb Hg Pb Pb Ru, ×1, 14.02, +11.5
Ge Ge Ru Ru Ru Pb Hg Pb Hg Ge Pb Pb, ×1, 14.09, +12.4
Ge Ge Ru Ge Ru Ru Hg Hg Pb Pb Pb Pb, ×1, 13.91, +17.8
Ru Ge Ru Ge Ru Pb Hg Hg Pb Ge Pb Pb, ×1, 14.54, +15.6, left the framework
Ru Ru Ge Ge Ru Pb Hg Hg Pb Pb Ge Pb, ×1, 14.14, +17.3
Ru Ge Ge Ge Ru Ru Hg Hg Pb Pb Pb Pb, ×1, 14.01, +11.3
Ge Ru Ge Ru Ge Ru Hg Pb Hg Pb Pb Pb, ×1, 13.79, +10.9
Ru Ge Ge Ru Ru Pb Hg Pb Hg Ge Pb Pb, ×1, 14.03, +12.6
Ge Ge Ge Ru Ru Ru Hg Pb Hg Pb Pb Pb, ×1, 13.74, +9.7
Ru Ru Ge Ru Ge Pb Hg Pb Hg Ge Pb Pb, ×1, 14.08, +18.6
Ru Ru Ge Ge Ge Ru Hg Hg Pb Pb Pb Pb, ×1, 14.38, +15.5
Ge Ru Ge Ru Ge Pb Hg Hg Pb Ru Pb Pb, ×1, 14.56, +15.9
Ge Pb Ge Ru Ru Ru Hg Hg Pb Ge Pb Pb, ×1, 14.23, +13.6
Ge Ge Ge Ru Ru Pb Hg Hg Pb Ru Pb Pb, ×1, 14.05, +11.4
Ge Ge Ru Pb Ge Ru Pb Hg Hg Pb Pb Ru, ×1, 14.47, +16.0, left the framework
Ge Pb Ru Ru Ge Ru Hg Hg Pb Pb Ge Pb, ×1, 14.32, +18.2
Ge Pb Ge Ru Ru Pb Pb Hg Hg Ge Pb Ru, ×1, 14.80, +19.5
Ge Ge Ru Ru Ru Pb Pb Hg Hg Pb Pb Ge, ×1, 13.96, +12.6
Ge Ge Ge Ru Pb Ru Hg Hg Pb Pb Pb Ru, ×1, 13.86, +15.9
Ge Ru Ge Ge Ru Pb Hg Hg Pb Pb Pb Ru, ×1, 14.29, +14.8
Ge Ge Ru Ru Pb Ru Hg Hg Pb Ge Pb Pb, ×1, 14.02, +18.3
Ru Ge Ge Ru Ge Pb Hg Pb Hg Pb Pb Ru, ×1, 13.88, +13.0
Ge Ge Ge Ru Ru Pb Hg Hg Pb Pb Ru Pb, ×1, 14.11, +14.3
Ge Ge Ru Ru Ge Ru Hg Pb Hg Pb Pb Pb, ×1, 13.81, +11.1
Pb Ge Ge Ru Ru Ge Pb Hg Hg Ru Pb Pb, ×1, 14.18, +11.5
Ru Ge Ge Ru Ru Ge Hg Pb Hg Pb Pb Pb, ×1, 13.86, +11.5
Pb Ge Ge Ru Ge Ru Hg Hg Pb Ru Pb Pb, ×1, 14.06, +15.1
Ge Pb Ru Ru Ge Ru Hg Hg Pb Ge Pb Pb, ×1, 14.22, +17.9
Ru Pb Pb Ge Ru Ge Hg Hg Pb Ge Pb Ru, ×1, 14.79, +18.9, left the framework
Ge Pb Ge Ru Ru Ru Hg Hg Pb Pb Ge Pb, ×1, 14.33, +18.4
Ge Ge Ge Pb Ru Ru Pb Hg Hg Pb Pb Ru, ×1, 14.19, +18.4

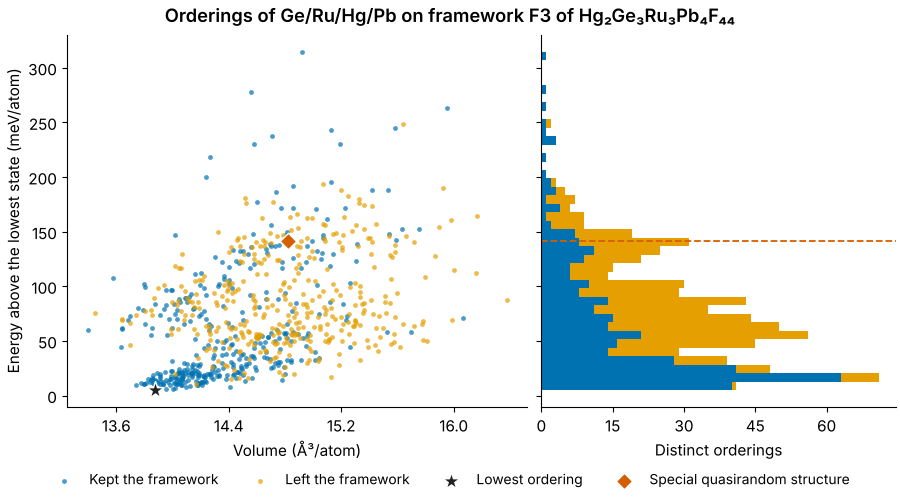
A sample of 735 orderings of Ge/Ru/Hg/Pb in the 56-atom cell of framework F3, weighted towards low energies, lies from +5.1 to +314.8 meV/atom once relaxed. The special quasirandom structure lies at +141.4. In 370 the atoms left the framework.
